# The orderings of BeCr2Pt2F12 on framework F2

The nominal charges in BeCr2Pt2F12 are Be +2, Cr +3, Pt +2 and F -1. This lists ways in which its elements can be arranged on one framework, each relaxed, atoms and cell together. These energies come from a learned interatomic potential, not from DFT, and are for static structures at zero pressure.

Framework F2 was taken from state S14. In its cell of 34 atoms, Be and Cr share sites, which gives 15 arrangements. With the shared sites taken as alike it has space group P1, and 1 symmetry operations map the cell on itself. Symmetry leaves 15 distinct ones, and all were relaxed. In 3 the atoms left the framework as they relaxed.

The mean cell, in Å and degrees: a 4.903, b 5.272, c 17.622, α 85.2, β 89.2, γ 91.0
Its other atoms, in fractional coordinates:
Pt 0.949 0.256 0.685
Pt 0.912 0.743 0.145
Pt 0.261 0.519 0.312
Pt 0.761 0.018 0.313
F 0.171 0.472 0.897
F 0.911 0.995 0.618
F 0.936 0.288 0.488
F 0.063 0.514 0.611
F 0.778 0.766 0.940
F 0.434 0.317 0.786
F 0.396 0.791 0.771
F 0.954 0.507 0.764
F 0.869 0.008 0.779
F 0.457 0.237 0.561
F 0.335 0.668 0.022
F 0.357 0.966 0.893
F 0.381 0.510 0.418
F 0.684 0.960 0.081
F 0.714 0.249 0.946
F 0.881 0.471 0.074
F 0.020 0.800 0.482
F 0.591 0.346 0.278
F 0.951 0.022 0.212
F 0.155 0.524 0.205
F 0.925 0.685 0.344
F 0.253 0.178 0.025
F 0.529 0.745 0.544
F 0.579 0.020 0.413
The shared sites:
1 0.079 0.461 0.995
2 0.514 0.970 0.994
3 0.225 0.542 0.807
4 0.562 0.036 0.815
5 0.220 0.533 0.509
6 0.757 0.999 0.515

Each line gives the elements on the shared sites in that order, the space group before relaxing if it isn't P1, the number of arrangements that symmetry makes the same as this one, the relaxed volume in Å³/atom, and the energy in meV per atom above the lowest state of BeCr2Pt2F12 that the search found. 

Cr Cr Cr Be Be Cr, ×1, 13.54, +124.0
Cr Be Cr Be Cr Cr, ×1, 13.22, +68.5
Cr Be Cr Cr Be Cr, ×1, 13.60, +148.1, left the framework
Cr Be Cr Cr Cr Be, ×1, 13.39, +136.5, left the framework
Be Cr Be Cr Cr Cr, ×1, 13.46, +44.4
Cr Cr Cr Be Cr Be, ×1, 13.47, +137.8
Cr Cr Cr Cr Be Be, ×1, 13.38, +125.8, left the framework
Cr Be Be Cr Cr Cr, ×1, 13.53, +8.5
Cr Cr Be Be Cr Cr, ×1, 13.47, +2.6
Be Cr Cr Cr Cr Be, ×1, 13.61, +166.3
Cr Cr Be Cr Be Cr, ×1, 12.98, +119.1
Be Cr Cr Cr Be Cr, ×1, 14.16, +156.9
Be Cr Cr Be Cr Cr, ×1, 13.42, +54.0
Cr Cr Be Cr Cr Be, ×1, 13.02, +145.6
Be Be Cr Cr Cr Cr, ×1, 13.61, +46.6

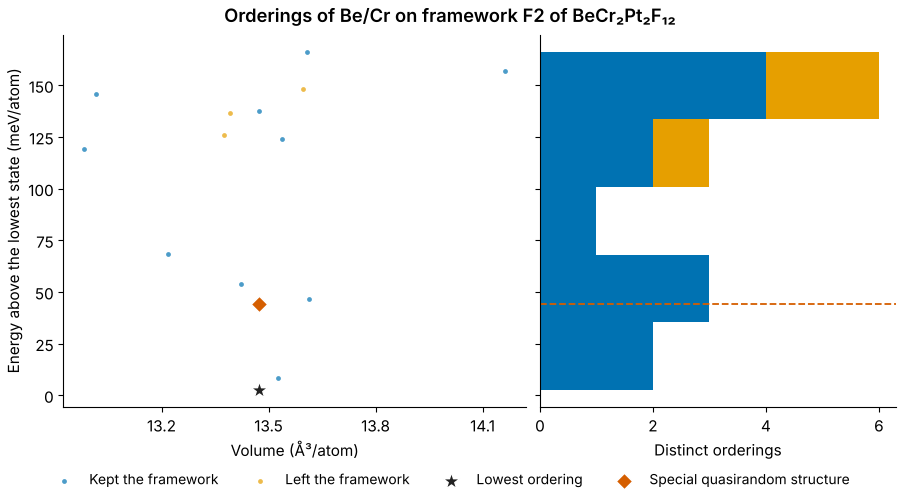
The 15 distinct orderings of Be/Cr in the 34-atom cell of framework F2 lie from +2.6 to +166.3 meV/atom once relaxed. The special quasirandom structure lies at +44.3. The mean over all arrangements is +99.0. In 3 the atoms left the framework.
